# Adsorption of small molecules: CsRbAgBrF2, polymorph F1

The nominal charges in CsRbAgBrF2 are Cs +1, Rb +1, Ag +1, Br -1 and F -1.

## Set-up

The slabs are cut from S1, the ordering of polymorph F1 that stands for the most weight at 300 K, 97%. Its indices are those of the surface energies.

The adsorption energy is E = E_both − E_slab − E_molecule, which is negative where the molecule binds. It bears on how the crystal takes to air, and on its use as a sensor or a catalyst.

The face is (001), on its best cut. It is in a slab of 48 atoms whose surface cell is 8.69 by 6.58 Å at 90.0°, with one molecule in it. The sites are searched in PET-MAD, an open machine-learned potential trained on r²SCAN, with the D3 dispersion correction added. In each try the molecule is turned at random, lowered at a random place until it touches, and relaxed together with 10 of the slab's atoms. Those over 4 Å under the top are held. Water is also started split, as OH and H. A molecule counts as split if its own bonds have changed. After each try the molecule is taken away and the face relaxed again. If that lies over 0.05 eV under the clean face, the molecule has also set off a change of the face, and E_slab is the changed face's energy. A try doesn't count if it gains over 6 eV, if it only swaps an H with the slab, or if the molecule or a piece of it ends over 4.5 Å from the slab.

## The search

PET-MAD returned −192.2283 eV for the clean slab, and the following for the molecules alone.

| Molecule | Energy (eV) | Bonds (Å) |
| --- | --- | --- |
| H₂O | −15.3019 | O–H 0.96, O–H 0.96 |
| CO₂ | −24.7570 | C–O 1.16, C–O 1.16 |
| CO | −16.0395 | O–C 1.13 |
| NH₃ | −20.7768 | N–H 1.01, N–H 1.01, N–H 1.01 |

### H₂O

The contacts are the shortest distance from each of the molecule's elements to the slab, and name the molecule's atom first. The height is its mean above the face's outermost atom.

| Started | Ended | Energy (eV) | E_slab (eV) | Adsorption energy (eV) | Its bonds (Å) | Closest contacts (Å) | Height (Å) | Face's largest move (Å) | Counts |
| --- | --- | --- | --- | --- | --- | --- | --- | --- | --- |
| split | whole | −208.1864 | −192.2283 | −0.656 | O–H 0.96, O–H 0.96 | O–Cs 3.09, H–Ag 3.24 | 0.70 | 0.08 | yes |
| whole | whole | −208.1864 | −192.2283 | −0.656 | O–H 0.96, O–H 0.96 | O–Cs 3.10, H–Ag 3.29 | 0.74 | 0.08 | yes |
| whole | whole | −208.1851 | −192.2283 | −0.655 | O–H 0.96, O–H 0.96 | O–Cs 3.09, H–Ag 3.15 | 0.71 | 0.09 | yes |
| split | whole | −208.1850 | −192.2283 | −0.655 | O–H 0.96, O–H 0.96 | H–Br 3.08, O–Cs 3.08 | 0.70 | 0.08 | yes, though still falling |
| whole | whole | −208.1850 | −192.2283 | −0.655 | O–H 0.96, O–H 0.96 | O–Cs 3.08, H–Br 3.34 | 0.70 | 0.10 | yes |
| split | whole | −208.1848 | −192.2283 | −0.655 | O–H 0.96, O–H 0.96 | H–Ag 3.08, O–Cs 3.09 | 0.70 | 0.09 | yes |
| split | whole | −208.1844 | −192.2283 | −0.654 | O–H 0.96, O–H 0.96 | O–Cs 3.09, H–Ag 3.12 | 0.73 | 0.10 | yes |
| whole | whole | −208.1842 | −192.2283 | −0.654 | O–H 0.96, O–H 0.96 | O–Cs 3.09, H–Br 3.13 | 0.71 | 0.09 | yes |
| split | whole | −208.1837 | −192.2283 | −0.653 | O–H 0.96, O–H 0.96 | O–Cs 3.08, H–Br 3.19 | 0.70 | 0.09 | yes |
| whole | whole | −208.1834 | −192.2283 | −0.653 | O–H 0.96, O–H 0.96 | O–Cs 3.09, H–Ag 3.11 | 0.71 | 0.09 | yes |
| split | whole | −208.1832 | −192.2283 | −0.653 | O–H 0.96, O–H 0.96 | H–Ag 3.01, O–Cs 3.08 | 0.71 | 0.08 | yes |
| whole | whole | −208.1831 | −192.2283 | −0.653 | O–H 0.96, O–H 0.96 | H–Ag 3.04, O–Cs 3.09 | 0.70 | 0.09 | yes |
| split | whole | −208.1818 | −192.2283 | −0.652 | O–H 0.96, O–H 0.96 | H–Br 2.95, O–Cs 3.08 | 0.69 | 0.11 | yes |
| whole | whole | −208.1816 | −192.2283 | −0.651 | O–H 0.96, O–H 0.96 | H–Ag 3.02, O–Cs 3.08 | 0.70 | 0.08 | yes |
| whole | whole | −208.1813 | −192.2283 | −0.651 | O–H 0.96, O–H 0.96 | H–Br 3.02, O–Cs 3.09 | 0.73 | 0.11 | yes |
| whole | whole | −208.1806 | −192.2283 | −0.650 | O–H 0.96, O–H 0.96 | H–Ag 2.99, O–Cs 3.10 | 0.73 | 0.10 | yes |
| whole | whole | −208.1800 | −192.2283 | −0.650 | O–H 0.96, O–H 0.96 | O–Cs 3.08, H–Ag 3.15 | 0.66 | 0.13 | yes |
| whole | whole | −208.1785 | −192.2283 | −0.648 | O–H 0.96, O–H 0.97 | H–Br 2.93, O–Cs 3.10 | 0.72 | 0.12 | yes |
| split | whole | −208.1485 | −192.2283 | −0.618 | O–H 0.96, O–H 0.97 | H–Br 3.09, O–Cs 3.14 | 0.81 | 0.20 | yes, though still falling |
| whole | whole | −208.0055 | −192.2283 | −0.475 | O–H 0.96, O–H 0.96 | H–Br 2.90, O–Cs 2.93 | 1.38 | 0.10 | yes |
| split | whole | −207.9967 | −192.2283 | −0.466 | O–H 0.96, O–H 0.96 | H–Br 2.52, O–Cs 2.95 | 1.22 | 0.32 | yes |
| whole | whole | −207.6423 | −192.2283 | −0.112 | O–H 0.96, O–H 0.96 | H–Br 2.52, O–Br 3.47 | 2.79 | 0.12 | yes |
| whole | whole | −207.6341 | −192.2283 | −0.104 | O–H 0.96, O–H 0.96 | H–Br 2.67, O–Br 3.59 | 3.06 | 0.08 | yes |
| split | whole | −207.0944 | −192.2283 | 0.436 | O–H 0.98, O–H 0.98 | H–Br 2.41, O–Cs 2.93 | 0.14 | 2.49 | yes, though still falling |
| split | split | −205.6678 | −192.2283 | 1.862 | O–H 0.96 | H–Br 1.47, O–Ag 2.09 | −0.24 | 0.96 | yes |
| split | split | −205.6675 | −192.2283 | 1.863 | O–H 0.96 | H–Br 1.48, O–Ag 2.09 | −0.26 | 0.94 | yes |
| split | split | −202.0058 | −192.2283 | 5.524 | O–H 1.18 | H–Br 3.04, O–Br 3.74 | 1.38 | 0.82 | yes, though still falling |
| split | split | −197.7340 | −192.2283 | 9.796 | none | H–Br 1.48, O–Cs 2.65 | 0.42 | 0.44 | yes, though still falling |

### CO₂

| Started | Ended | Energy (eV) | E_slab (eV) | Adsorption energy (eV) | Its bonds (Å) | Closest contacts (Å) | Height (Å) | Face's largest move (Å) | Counts |
| --- | --- | --- | --- | --- | --- | --- | --- | --- | --- |
| whole | whole | −217.4752 | −192.2283 | −0.490 | C–O 1.15, C–O 1.17 | O–Cs 3.21, C–Br 3.60 | 1.53 | 0.06 | yes |
| whole | whole | −217.4743 | −192.2283 | −0.489 | C–O 1.15, C–O 1.17 | O–Cs 3.19, C–Br 3.78 | 1.56 | 0.08 | yes |
| whole | whole | −217.4729 | −192.2283 | −0.488 | C–O 1.15, C–O 1.17 | O–Cs 3.22, C–Br 3.66 | 1.61 | 0.06 | yes |
| whole | whole | −217.4718 | −192.2283 | −0.486 | C–O 1.15, C–O 1.17 | O–Cs 3.19, C–Br 3.63 | 1.54 | 0.08 | yes |
| whole | whole | −217.4695 | −192.2283 | −0.484 | C–O 1.15, C–O 1.17 | O–Cs 3.19, C–Br 3.84 | 1.62 | 0.07 | yes |
| whole | whole | −217.4593 | −192.2283 | −0.474 | C–O 1.15, C–O 1.17 | O–Cs 3.18, C–Cs 3.89 | 1.57 | 0.09 | yes |
| whole | whole | −217.4529 | −192.2283 | −0.468 | C–O 1.15, C–O 1.17 | O–Cs 3.22, C–Cs 3.80 | 1.55 | 0.12 | yes |
| whole | whole | −217.3553 | −192.2283 | −0.370 | C–O 1.16, C–O 1.16 | O–Cs 3.34, C–Br 3.47 | 2.43 | 0.05 | yes |
| whole | whole | −217.3497 | −192.2283 | −0.364 | C–O 1.16, C–O 1.16 | O–Cs 3.18, C–Br 3.75 | 2.36 | 0.11 | yes |
| whole | whole | −217.3042 | −192.2283 | −0.319 | C–O 1.16, C–O 1.16 | C–Br 3.59, O–Br 3.66 | 3.05 | 0.06 | yes |
| whole | whole | −217.2921 | −192.2283 | −0.307 | C–O 1.16, C–O 1.16 | O–Br 3.54, C–Br 3.68 | 3.07 | 0.09 | yes |
| whole | whole | −217.2796 | −192.2283 | −0.294 | C–O 1.16, C–O 1.16 | O–Br 3.93, C–Br 4.04 | 3.91 | 0.02 | yes |
| whole | whole | −217.2662 | −192.2283 | −0.281 | C–O 1.16, C–O 1.16 | C–Br 3.45, O–Br 3.64 | 3.31 | 0.05 | yes |
| whole | whole | −217.2332 | −192.2283 | −0.248 | C–O 1.16, C–O 1.16 | O–Br 4.07, C–Br 5.03 | 3.39 | 0.08 | yes |

### CO

| Started | Ended | Energy (eV) | E_slab (eV) | Adsorption energy (eV) | Its bonds (Å) | Closest contacts (Å) | Height (Å) | Face's largest move (Å) | Counts |
| --- | --- | --- | --- | --- | --- | --- | --- | --- | --- |
| whole | whole | −208.5036 | −192.2283 | −0.236 | O–C 1.12 | C–Cs 3.58, O–Br 4.44 | 1.60 | 0.06 | yes |
| whole | whole | −208.5025 | −192.2283 | −0.235 | O–C 1.12 | C–Cs 3.60, O–Br 4.50 | 1.64 | 0.06 | yes |
| whole | whole | −208.5012 | −192.2283 | −0.233 | O–C 1.12 | C–Cs 3.56, O–Br 4.38 | 1.56 | 0.07 | yes |
| whole | whole | −208.5007 | −192.2283 | −0.233 | O–C 1.12 | C–Cs 3.60, O–Br 4.17 | 1.57 | 0.06 | yes |
| whole | whole | −208.4967 | −192.2283 | −0.229 | O–C 1.12 | C–Cs 3.60, O–Br 3.96 | 1.61 | 0.08 | yes |
| whole | whole | −208.4084 | −192.2283 | −0.141 | O–C 1.13 | C–Br 3.49, O–Br 3.82 | 2.87 | 0.08 | yes |
| whole | whole | −208.4048 | −192.2283 | −0.137 | O–C 1.13 | C–Br 3.56, O–Br 3.90 | 2.98 | 0.04 | yes |
| whole | whole | −208.4018 | −192.2283 | −0.134 | O–C 1.13 | C–Br 3.44, O–Cs 3.63 | 2.08 | 0.10 | yes |
| whole | whole | −208.3977 | −192.2283 | −0.130 | O–C 1.13 | C–Br 3.43, O–Br 3.69 | 2.20 | 0.09 | yes |
| whole | whole | −208.3917 | −192.2283 | −0.124 | O–C 1.13 | C–Br 3.60, O–Br 3.74 | 3.19 | 0.05 | yes |
| whole | whole | −208.3745 | −192.2283 | −0.107 | O–C 1.13 | C–Br 3.62, O–Br 3.81 | 2.23 | 0.04 | yes |
| whole | whole | −208.3733 | −192.2283 | −0.106 | O–C 1.13 | C–Br 3.47, O–Br 3.67 | 2.23 | 0.16 | yes |
| whole | whole | −208.3482 | −192.2283 | −0.080 | O–C 1.13 | C–Br 3.47, O–Br 3.73 | 3.41 | 0.04 | yes |
| whole | whole | −208.3431 | −192.2283 | −0.075 | O–C 1.13 | C–Br 3.45, O–Br 3.75 | 2.41 | 0.11 | yes |

### NH₃

| Started | Ended | Energy (eV) | E_slab (eV) | Adsorption energy (eV) | Its bonds (Å) | Closest contacts (Å) | Height (Å) | Face's largest move (Å) | Counts |
| --- | --- | --- | --- | --- | --- | --- | --- | --- | --- |
| whole | whole | −213.6372 | −192.2283 | −0.632 | N–H 1.01, N–H 1.01, N–H 1.01 | H–Br 3.00, N–Cs 3.31 | 0.95 | 0.09 | yes |
| whole | whole | −213.6358 | −192.2283 | −0.631 | N–H 1.01, N–H 1.01, N–H 1.01 | H–Br 3.04, N–Cs 3.30 | 0.96 | 0.09 | yes |
| whole | whole | −213.6354 | −192.2283 | −0.630 | N–H 1.01, N–H 1.01, N–H 1.01 | H–Br 2.98, N–Cs 3.32 | 0.97 | 0.10 | yes |
| whole | whole | −213.6351 | −192.2283 | −0.630 | N–H 1.01, N–H 1.01, N–H 1.01 | H–Br 3.04, N–Cs 3.31 | 0.95 | 0.10 | yes |
| whole | whole | −213.6318 | −192.2283 | −0.627 | N–H 1.01, N–H 1.01, N–H 1.01 | H–Br 2.90, N–Cs 3.29 | 0.90 | 0.13 | yes |
| whole | whole | −213.6300 | −192.2283 | −0.625 | N–H 1.01, N–H 1.01, N–H 1.01 | H–Br 3.13, N–Cs 3.30 | 0.91 | 0.09 | yes |
| whole | whole | −213.4483 | −192.2283 | −0.443 | N–H 1.01, N–H 1.01, N–H 1.01 | H–Br 2.93, N–Cs 3.13 | 1.49 | 0.10 | yes |
| whole | whole | −213.2956 | −192.2283 | −0.290 | N–H 1.01, N–H 1.01, N–H 1.01 | H–Br 3.05, N–Cs 3.85 | 1.17 | 0.08 | yes |
| whole | whole | −213.2849 | −192.2283 | −0.280 | N–H 1.01, N–H 1.01, N–H 1.01 | H–Br 2.94, N–Cs 3.70 | 1.17 | 0.09 | yes |
| whole | whole | −213.2793 | −192.2283 | −0.274 | N–H 1.01, N–H 1.01, N–H 1.01 | H–Br 2.94, N–Cs 3.62 | 1.22 | 0.10 | yes |
| whole | whole | −213.2688 | −192.2283 | −0.264 | N–H 1.01, N–H 1.01, N–H 1.01 | H–Br 2.94, N–Cs 3.60 | 1.30 | 0.10 | yes |
| whole | whole | −213.1289 | −192.2283 | −0.124 | N–H 1.01, N–H 1.01, N–H 1.01 | H–Br 3.23, N–Br 3.79 | 2.20 | 0.06 | yes |
| whole | whole | −213.0943 | −192.2283 | −0.089 | N–H 1.01, N–H 1.01, N–H 1.01 | H–Br 3.12, N–Br 3.70 | 3.38 | 0.09 | yes |
| whole | whole | −213.0898 | −192.2283 | −0.085 | N–H 1.01, N–H 1.01, N–H 1.01 | H–Br 3.11, N–Br 3.69 | 3.15 | 0.10 | yes |

For the most strongly bound try, H₂O, E = −208.1864 − (−192.2283) − (−15.3019) = −0.656 eV. The whole search took 4 minutes on a machine with 60 CPU cores.

## The check in DFT

These lowest tries are run as they are in r²SCAN+rVV10, with a dipole correction, a 600 eV cutoff and a 2×2×1 mesh. Forces remain, since DFT relaxes nothing here and the held atoms never moved. For the clean slab VASP printed:

```
       N       E                     dE             d eps       ncg     rms          rms(c)
DAV:   1    -0.734473656061E+03   -0.73447E+03   -0.11257E+01  3030   0.120E+01    0.438E+01
DAV:   2    -0.734354409608E+03    0.11925E+00   -0.11229E+00  3465   0.597E+00    0.695E+00
DAV:   3    -0.734360442154E+03   -0.60325E-02   -0.35188E-01  3735   0.137E+00    0.141E+01
DAV:   4    -0.734361715754E+03   -0.12736E-02   -0.92970E-02  3705   0.135E+00    0.595E+00
DAV:   5    -0.734354953514E+03    0.67622E-02   -0.32246E-02  3600   0.599E-01    0.101E+01
DAV:   6    -0.734351558894E+03    0.33946E-02   -0.16707E-02  3720   0.463E-01    0.274E+00
DAV:   7    -0.734351683261E+03   -0.12437E-03   -0.51964E-03  3795   0.209E-01    0.929E-01
DAV:   8    -0.734351772526E+03   -0.89265E-04   -0.50443E-04  2760   0.798E-02    0.468E-01
DAV:   9    -0.734351827640E+03   -0.55114E-04   -0.14746E-04  1995   0.549E-02    0.411E-01
DAV:  10    -0.734351844501E+03   -0.16861E-04   -0.81389E-05  2055   0.367E-02
   1 F= -.73435184E+03 E0= -.73435184E+03  d E =-.622529E-65

  FREE ENERGIE OF THE ION-ELECTRON SYSTEM (eV)
  ---------------------------------------------------
  free  energy   TOTEN  =      -734.35184450 eV

  energy  without entropy=     -734.35184450  energy(sigma->0) =     -734.35184450

 dipolmoment           0.000000      0.000000      0.029567 electrons x Angstroem
```

With H₂O:

```
       N       E                     dE             d eps       ncg     rms          rms(c)
DAV:   1    -0.750054765620E+03   -0.75005E+03   -0.24553E-04  2520   0.371E-02    0.119E-01
DAV:   2    -0.750054770450E+03   -0.48303E-05   -0.12075E-05  1710   0.215E-02    0.113E-01
DAV:   3    -0.750054766361E+03    0.40892E-05   -0.10041E-05  1530   0.232E-02    0.368E-02
DAV:   4    -0.750054769783E+03   -0.34225E-05   -0.12102E-05  1455   0.156E-02    0.120E-02
DAV:   5    -0.750054767736E+03    0.20472E-05   -0.55986E-06  1455   0.131E-02
   1 F= -.75005477E+03 E0= -.75005477E+03  d E =-.139004E-19

  FREE ENERGIE OF THE ION-ELECTRON SYSTEM (eV)
  ---------------------------------------------------
  free  energy   TOTEN  =      -750.05476774 eV

  energy  without entropy=     -750.05476774  energy(sigma->0) =     -750.05476774

 dipolmoment           0.000000      0.000000     -0.215755 electrons x Angstroem

 POSITION                                       TOTAL-FORCE (eV/Angst)
 -----------------------------------------------------------------------------------
      6.48306      6.01470     29.32084        -0.003098     -0.051910      0.077498
      6.50172      0.96297     29.10604         0.003468      0.050913      0.053037
      6.50667      0.11815     28.64330         0.001296      0.000878     -0.084318
      0.00000      4.95105     11.57250        -0.000012     -0.008121      0.003602
      0.00000      1.62667     11.57250        -0.000026      0.008436      0.002856
      2.17316      1.69297     14.65784         0.000000     -0.009217     -0.002140
      2.17316      4.88476     14.65784         0.000010      0.008719     -0.002536
      0.00000      4.98183     22.03750         0.007690     -0.000071     -0.005005
      0.00000      1.59589     22.03750         0.007429      0.000961     -0.006286
      2.16599      1.69347     25.14733         0.005537     -0.018487     -0.030199
      2.17674      4.88172     25.14098        -0.005082      0.000652     -0.015000
      4.34632      4.95105     11.57250         0.000041     -0.008146      0.003673
      4.34632      1.62667     11.57250         0.000029      0.008442      0.002880
      6.51948      1.69297     14.65784         0.000003     -0.009197     -0.002185
      6.51948      4.88476     14.65784        -0.000003      0.008649     -0.002304
      4.34632      4.98183     22.03750        -0.007065     -0.001512      0.000570
      4.34632      1.59589     22.03750        -0.007836      0.001754      0.000487
      6.52482      1.68471     25.11817        -0.003354      0.020640      0.018951
      6.52614      4.89065     25.11364        -0.006824     -0.021993      0.017710
      2.17316      0.00000      8.46155        -0.000022     -0.000061     -0.016757
      0.00000      3.28886     17.80274         0.000309     -0.000106     -0.013018
      2.17316      0.00000     18.89260         0.000292     -0.000068      0.030656
      8.68417      3.26051     28.32111        -0.068471      0.006495     -0.009696
      6.51948      0.00000      8.46155         0.000032     -0.000050     -0.016677
      4.34632      3.28886     17.80274        -0.000326     -0.000099     -0.012982
      6.51948      0.00000     18.89260        -0.000268     -0.000066      0.028853
      4.34799      3.30548     28.29739         0.067446      0.001649      0.006156
      2.17316      0.00000     12.51012         0.000009     -0.000201     -0.021834
      0.00000      3.28886     13.73001         0.000003      0.000060     -0.000444
      2.17316      0.00000     22.96533        -0.006592      0.002410      0.079380
      0.00000      3.28886     24.18522         0.009327     -0.011110      0.023958
      6.51948      0.00000     12.51012         0.000010     -0.000205     -0.021901
      4.34632      3.28886     13.73001        -0.000005      0.000059     -0.000444
      6.51948      0.00000     22.96533         0.007723      0.003529      0.027277
      4.34632      3.28886     24.18522        -0.006925     -0.005877      0.035796
      0.00000      0.00000      9.85019        -0.000131      0.000095      0.037764
      2.17316      3.28886     16.37365         0.000049     -0.000180      0.014598
      0.00000      0.00000     20.32169        -0.000933      0.000031     -0.017698
      2.15891      3.28559     26.89120         0.006773      0.000983     -0.088096
      4.34632      0.00000      9.85019         0.000053      0.000078      0.037926
      6.51948      3.28886     16.37365         0.000011     -0.000138      0.014649
      4.34632      0.00000     20.32169         0.000892     -0.000189     -0.020003
      6.52417      3.29400     26.86251         0.002939     -0.001226     -0.075621
      2.17316      3.28886     10.21913        -0.000006     -0.000016     -0.015580
      0.00000      0.00000     15.99984        -0.000124     -0.000140     -0.010821
      2.17316      3.28886     20.69550        -0.001245      0.000047      0.010679
      8.69074      6.55806     26.46301         0.000421      0.013706     -0.020381
      6.51948      3.28886     10.21913         0.000009     -0.000022     -0.015572
      4.34632      0.00000     15.99984         0.000130     -0.000137     -0.010875
      6.51948      3.28886     20.69550         0.001298     -0.000028      0.016352
      4.35251      6.57497     26.43559        -0.004883      0.009386     -0.006936
 -----------------------------------------------------------------------------------
    total drift:                               -0.000290      0.004313      0.014879
```

For H₂O alone:

```
  FREE ENERGIE OF THE ION-ELECTRON SYSTEM (eV)
  ---------------------------------------------------
  free  energy   TOTEN  =       -15.06444121 eV

  energy  without entropy=      -15.06444121  energy(sigma->0) =      -15.06444121
```

So E = −750.0548 − (−734.3518) − (−15.0644) = −0.638 eV, against PET-MAD's −0.656. The largest force on the molecule's atoms is 0.09 eV/Å.

With NH₃:

```
       N       E                     dE             d eps       ncg     rms          rms(c)
DAV:   1    -0.755147763011E+03   -0.75515E+03   -0.28326E-04  2610   0.368E-02    0.167E-01
DAV:   2    -0.755147767174E+03   -0.41636E-05   -0.11382E-05  1680   0.205E-02    0.159E-01
DAV:   3    -0.755147762072E+03    0.51019E-05   -0.10404E-05  1545   0.253E-02    0.327E-02
DAV:   4    -0.755147755884E+03    0.61883E-05   -0.10754E-05  1500   0.175E-02    0.116E-02
DAV:   5    -0.755147757513E+03   -0.16289E-05   -0.55284E-06  1410   0.110E-02
   1 F= -.75514776E+03 E0= -.75514776E+03  d E =-.118153E-23

  FREE ENERGIE OF THE ION-ELECTRON SYSTEM (eV)
  ---------------------------------------------------
  free  energy   TOTEN  =      -755.14775751 eV

  energy  without entropy=     -755.14775751  energy(sigma->0) =     -755.14775751

 dipolmoment           0.000000      0.000000     -0.168159 electrons x Angstroem

 POSITION                                       TOTAL-FORCE (eV/Angst)
 -----------------------------------------------------------------------------------
      5.70131      5.90023     29.38262        -0.102509     -0.057102      0.065710
      7.29170      5.70875     29.29958         0.080377     -0.070513      0.040390
      6.66619      0.63121     29.45539         0.016406      0.099860      0.061379
      6.53909      6.31600     28.99278         0.005804      0.015528     -0.155295
      0.00000      4.95105     11.57250         0.000006     -0.007620      0.004259
      0.00000      1.62667     11.57250         0.000063      0.008891      0.003186
      2.17316      1.69297     14.65784         0.000093     -0.008911     -0.002186
      2.17316      4.88476     14.65784         0.000079      0.009237     -0.002470
      0.00000      4.98183     22.03750         0.002750      0.000836     -0.003367
      0.00000      1.59589     22.03750         0.001210      0.000270     -0.004494
      2.16535      1.68478     25.15200         0.007252     -0.021741     -0.050974
      2.18041      4.88908     25.15324        -0.010085      0.027238     -0.048871
      4.34632      4.95105     11.57250         0.000178     -0.007628      0.004175
      4.34632      1.62667     11.57250         0.000106      0.008861      0.003048
      6.51948      1.69297     14.65784         0.000108     -0.008835     -0.002485
      6.51948      4.88476     14.65784         0.000105      0.009152     -0.002803
      4.34632      4.98183     22.03750        -0.001392      0.000618     -0.003904
      4.34632      1.59589     22.03750        -0.002015      0.000308     -0.004789
      6.51756      1.68735     25.13209         0.008606     -0.002012     -0.017839
      6.52775      4.87933     25.12681        -0.003959      0.008811     -0.016548
      2.17316      0.00000      8.46155         0.000098      0.000379     -0.016455
      0.00000      3.28886     17.80274         0.000219      0.000363     -0.013175
      2.17316      0.00000     18.89260         0.000078      0.000353      0.030048
      0.01382      3.25217     28.32870        -0.070458     -0.003401     -0.018614
      6.51948      0.00000      8.46155         0.000087      0.000347     -0.016399
      4.34632      3.28886     17.80274        -0.000054      0.000346     -0.013106
      6.51948      0.00000     18.89260         0.000115      0.000352      0.029797
      4.33868      3.27254     28.31282         0.060490     -0.006156     -0.012855
      2.17316      0.00000     12.51012         0.000100      0.000223     -0.021634
      0.00000      3.28886     13.73001         0.000089      0.000491     -0.000338
      2.17316      0.00000     22.96533         0.002292      0.000058      0.108015
      0.00000      3.28886     24.18522         0.012819     -0.005625      0.052101
      6.51948      0.00000     12.51012         0.000104      0.000222     -0.021619
      4.34632      3.28886     13.73001         0.000093      0.000489     -0.000338
      6.51948      0.00000     22.96533        -0.000158     -0.001320      0.048071
      4.34632      3.28886     24.18522        -0.007534     -0.006412      0.063970
      0.00000      0.00000      9.85019         0.000042      0.000515      0.038442
      2.17316      3.28886     16.37365         0.000091      0.000242      0.014575
      0.00000      0.00000     20.32169        -0.000252      0.000416     -0.018611
      2.17152      3.29000     26.88199         0.001631     -0.002041     -0.064638
      4.34632      0.00000      9.85019         0.000144      0.000550      0.038309
      6.51948      3.28886     16.37365         0.000130      0.000283      0.014422
      4.34632      0.00000     20.32169         0.000333      0.000389     -0.018479
      6.52724      3.29089     26.89129        -0.002114      0.007000     -0.036930
      2.17316      3.28886     10.21913         0.000091      0.000427     -0.015194
      0.00000      0.00000     15.99984         0.000074      0.000271     -0.010796
      2.17316      3.28886     20.69550         0.000120      0.000333      0.011868
      8.65633      6.57477     26.46045         0.005159     -0.001314     -0.002195
      6.51948      3.28886     10.21913         0.000088      0.000503     -0.015216
      4.34632      0.00000     15.99984         0.000114      0.000279     -0.010794
      6.51948      3.28886     20.69550         0.000089      0.000539      0.015297
      4.39590      6.57470     26.46820        -0.007299      0.005650     -0.003652
 -----------------------------------------------------------------------------------
    total drift:                               -0.005011     -0.017948      0.001515
```

For NH₃ alone:

```
  FREE ENERGIE OF THE ION-ELECTRON SYSTEM (eV)
  ---------------------------------------------------
  free  energy   TOTEN  =       -20.19720939 eV

  energy  without entropy=      -20.19720939  energy(sigma->0) =      -20.19720939
```

So E = −755.1478 − (−734.3518) − (−20.1972) = −0.599 eV, against PET-MAD's −0.632. The largest force on the molecule's atoms is 0.16 eV/Å.

With CO₂:

```
       N       E                     dE             d eps       ncg     rms          rms(c)
DAV:   1    -0.760054788383E+03   -0.76005E+03   -0.10782E+01  3255   0.169E+01    0.421E+01
DAV:   2    -0.759960501971E+03    0.94286E-01   -0.12551E+00  3615   0.570E+00    0.598E+00
DAV:   3    -0.759939230779E+03    0.21271E-01   -0.35178E-01  4065   0.208E+00    0.127E+01
DAV:   4    -0.759934704445E+03    0.45263E-02   -0.32333E-02  3990   0.910E-01    0.626E+00
DAV:   5    -0.759924018980E+03    0.10685E-01   -0.65458E-02  4140   0.802E-01    0.125E+01
DAV:   6    -0.759915514968E+03    0.85040E-02   -0.31999E-02  3870   0.877E-01    0.559E+00
DAV:   7    -0.759916766029E+03   -0.12511E-02   -0.23402E-02  3825   0.291E-01    0.393E+00
DAV:   8    -0.759916553943E+03    0.21209E-03   -0.20488E-03  3720   0.158E-01    0.226E+00
DAV:   9    -0.759916620528E+03   -0.66585E-04   -0.18029E-03  3255   0.110E-01    0.601E-01
DAV:  10    -0.759916864309E+03   -0.24378E-03   -0.41923E-04  3000   0.752E-02    0.474E-01
DAV:  11    -0.759917209990E+03   -0.34568E-03   -0.26758E-04  2775   0.603E-02    0.781E-02
DAV:  12    -0.759917438143E+03   -0.22815E-03   -0.11290E-04  2430   0.354E-02    0.979E-02
DAV:  13    -0.759917654647E+03   -0.21650E-03   -0.10665E-04  2385   0.384E-02    0.328E-02
DAV:  14    -0.759917721893E+03   -0.67246E-04   -0.26913E-05  1935   0.250E-02    0.116E-02
DAV:  15    -0.759917778504E+03   -0.56611E-04   -0.26789E-05  1830   0.234E-02    0.454E-02
DAV:  16    -0.759917845765E+03   -0.67261E-04   -0.25785E-05  1920   0.181E-02    0.621E-02
DAV:  17    -0.759917857910E+03   -0.12144E-04   -0.13615E-05  1800   0.185E-02
   1 F= -.75991786E+03 E0= -.75991786E+03  d E =-.425679E-42

  FREE ENERGIE OF THE ION-ELECTRON SYSTEM (eV)
  ---------------------------------------------------
  free  energy   TOTEN  =      -759.91785791 eV

  energy  without entropy=     -759.91785791  energy(sigma->0) =     -759.91785791

 dipolmoment           0.000000      0.000000     -0.013949 electrons x Angstroem

 POSITION                                       TOTAL-FORCE (eV/Angst)
 -----------------------------------------------------------------------------------
      2.13083      0.86090     29.81098        -0.005507      0.108953      0.130043
      2.15625      0.31498     28.78255         0.007660     -0.175962     -0.283047
      2.10400      1.38406     30.83785         0.005598      0.105230      0.180223
      0.00000      4.95105     11.57250         0.000037     -0.007731      0.003790
      0.00000      1.62667     11.57250         0.000114      0.007947      0.003212
      2.17316      1.69297     14.65784         0.000060     -0.009170     -0.000988
      2.17316      4.88476     14.65784         0.000080      0.008349     -0.001407
      0.00000      4.98183     22.03750        -0.003068     -0.001405     -0.003417
      0.00000      1.59589     22.03750        -0.003252      0.001754     -0.001963
      2.16419      1.68444     25.12835         0.007134      0.005693      0.010277
      2.15817      4.90988     25.11109         0.012949     -0.024436      0.034364
      4.34632      4.95105     11.57250         0.000065     -0.007738      0.003751
      4.34632      1.62667     11.57250         0.000015      0.007938      0.003114
      6.51948      1.69297     14.65784         0.000090     -0.009085     -0.001397
      6.51948      4.88476     14.65784         0.000063      0.008392     -0.001662
      4.34632      4.98183     22.03750         0.002787     -0.002102      0.000748
      4.34632      1.59589     22.03750         0.002885      0.003378      0.000523
      6.50897      1.68527     25.13153         0.004395     -0.016938     -0.007062
      6.51663      4.89858     25.12685        -0.005281      0.006690      0.000856
      2.17316      0.00000      8.46155         0.000045     -0.000080     -0.021575
      0.00000      3.28886     17.80274        -0.000077     -0.000185     -0.011878
      2.17316      0.00000     18.89260         0.000191     -0.000133      0.028923
      8.68966      3.32921     28.27951         0.075877     -0.011689      0.031763
      6.51948      0.00000      8.46155         0.000062     -0.000120     -0.021662
      4.34632      3.28886     17.80274         0.000149     -0.000185     -0.011859
      6.51948      0.00000     18.89260        -0.000148     -0.000074      0.029663
      4.36197      3.24717     28.27613        -0.086281      0.003778      0.019970
      2.17316      0.00000     12.51012         0.000044     -0.000265     -0.020782
      0.00000      3.28886     13.73001         0.000019     -0.000001      0.000723
      2.17316      0.00000     22.96533        -0.005894      0.018035      0.003870
      0.00000      3.28886     24.18522        -0.006638     -0.000195      0.029539
      6.51948      0.00000     12.51012         0.000035     -0.000275     -0.020879
      4.34632      3.28886     13.73001         0.000065      0.000003      0.000682
      6.51948      0.00000     22.96533        -0.000273      0.005016      0.025905
      4.34632      3.28886     24.18522        -0.008616     -0.004616      0.031638
      0.00000      0.00000      9.85019         0.000067     -0.000007      0.037512
      2.17316      3.28886     16.37365         0.000063     -0.000240      0.014599
      0.00000      0.00000     20.32169         0.000458     -0.000484     -0.018560
      2.18103      3.31791     26.87613        -0.005677     -0.008704     -0.081412
      4.34632      0.00000      9.85019        -0.000045     -0.000068      0.037620
      6.51948      3.28886     16.37365         0.000062     -0.000170      0.014863
      4.34632      0.00000     20.32169        -0.000291     -0.000092     -0.019755
      6.52867      3.29808     26.88130        -0.005025     -0.012831     -0.146058
      2.17316      3.28886     10.21913         0.000056     -0.000134     -0.016324
      0.00000      0.00000     15.99984         0.000090     -0.000202     -0.009789
      2.17316      3.28886     20.69550        -0.000781      0.000022      0.013023
      8.67958      0.00830     26.44252         0.007008      0.009091      0.007073
      6.51948      3.28886     10.21913         0.000042     -0.000131     -0.016325
      4.34632      0.00000     15.99984        -0.000003     -0.000222     -0.009822
      6.51948      3.28886     20.69550         0.000732     -0.000045      0.010981
      4.32807      6.56962     26.43752         0.007857     -0.004557      0.018373
 -----------------------------------------------------------------------------------
    total drift:                               -0.002555      0.007518     -0.005047
```

For CO₂ alone:

```
  FREE ENERGIE OF THE ION-ELECTRON SYSTEM (eV)
  ---------------------------------------------------
  free  energy   TOTEN  =       -25.19075556 eV

  energy  without entropy=      -25.19075556  energy(sigma->0) =      -25.19075556
```

So E = −759.9179 − (−734.3518) − (−25.1908) = −0.375 eV, against PET-MAD's −0.490. The largest force on the molecule's atoms is 0.33 eV/Å.

## Result

| Molecule | PET-MAD (eV) | DFT at that geometry, where checked (eV) | Closest contacts (Å) |
| --- | --- | --- | --- |
| H₂O | −0.66 | −0.64 | O–Cs 3.09, H–Ag 3.24 |
| NH₃ | −0.63 | −0.60 | H–Br 3.00, N–Cs 3.31 |
| CO₂ | −0.49 | −0.38 | O–Cs 3.21, C–Br 3.60 |
| CO | −0.24 |  | C–Cs 3.58, O–Br 4.44 |
| H₂O, split | 1.86 |  | H–Br 1.47, O–Ag 2.09 |

DFT differs from PET-MAD by +0.02, +0.03 and +0.11 eV. The largest in size, 0.11 eV, is taken as PET-MAD's error bar for the molecules that were checked.

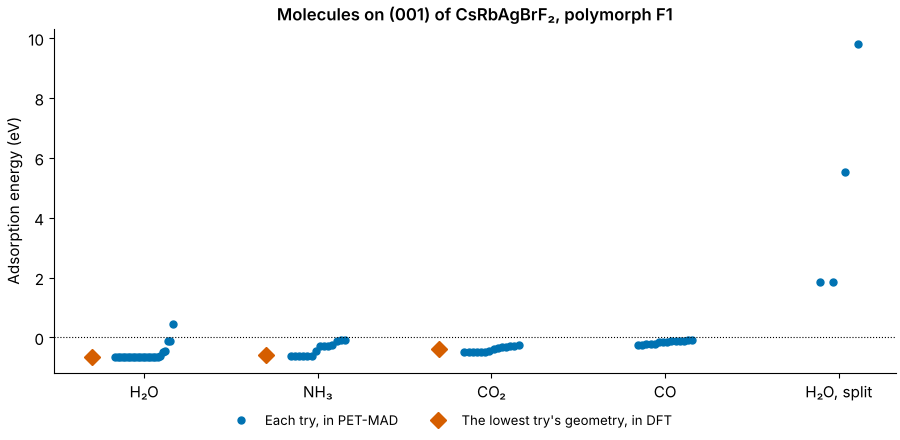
The adsorption energy at the end of each try that counts. Below zero the molecule is bound.

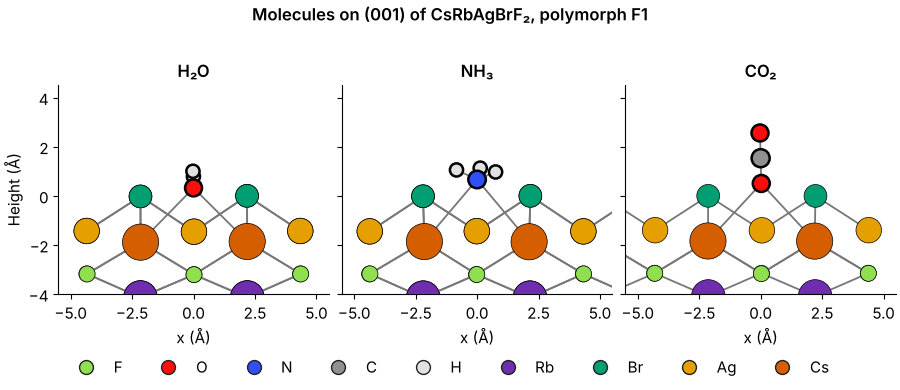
The geometries of the most strongly bound molecules in PET-MAD, seen along y, with a slice of the slab 7.2 Å deep. The molecule's atoms have heavy outlines and are drawn in front, and heights are from the face's outermost atom, which can lie outside the slice.

## Limits

These are static energies at 0 K for one molecule in each cell, with no zero-point energy or entropy. No barrier to splitting was calculated, and a search from random starts can miss the lowest site. Molecules with a spin, such as O₂, were left out, as PET-MAD has none. CO₂ was only started straight, and its lowest try stayed nearly so. Bent and bonded to the face, it might bind far more strongly.
